# Absorption with the atoms in motion: NaTi3Al3Br4Cl18, polymorph F1

The nominal charges in NaTi3Al3Br4Cl18 are Na +1, Ti +4, Al +3, Br -1 and Cl -1.

## Absorption with the atoms in motion, of NaTi3Al3Br4Cl18 in polymorph F1

Structure: F1-1070 (P1), 58 atoms, which stands for 47% of the polymorph's weight at 300 K; these results are for that ordering alone

Displacing a supercell's atoms lets light drive transitions that the static crystal forbids, by momentum or by symmetry, and it shifts and smears the allowed ones. So the independent-particle spectrum of the main supercell of 58 atoms, from the calculation of the gap against temperature, is compared at rest and as displaced for 300 K. Each is VASP's, in r²SCAN+rVV10 at the held density, on a 3×2×2 mesh of 6 distinct wave vectors, with Gaussians of 0.1 eV. It is used up to 7.01 eV, within which the empty bands cover every transition. The density comes from one wave vector and the mesh need not have the crystal's symmetry, so directions that should be alike can differ a little.

### At rest

The least gap on the mesh is 3.0127 eV. VASP printed these diagonal components:

```
  frequency dependent IMAGINARY DIELECTRIC FUNCTION (independent particle, no local field effects) density-density
     E(ev)      X         Y         Z
    2.000000    0.000000    0.000000    0.000000
    2.100000    0.000000    0.000000    0.000000
    2.200000    0.000000    0.000000    0.000000
    2.300000    0.000000    0.000000    0.000000
    2.400000    0.000000    0.000000    0.000000
    2.500000    0.000000    0.000000    0.000000
    2.600000    0.000000    0.000000    0.000000
    2.700000    0.000000    0.000000    0.000000
    2.800000    0.000079    0.000050    0.000044
    2.900000    0.002962    0.003359    0.002346
    3.000000    0.023272    0.042439    0.026641
    3.100000    0.075953    0.147255    0.092487
    3.200000    0.266271    0.278794    0.273929
    3.300000    0.915915    0.665252    1.208290
    3.400000    1.596870    1.453685    2.872844
    3.500000    2.068971    1.767661    3.093207
    3.600000    1.898381    1.584849    2.316891
    3.700000    1.505166    1.354783    1.951797
    3.800000    1.399838    1.370853    1.750546
    3.900000    1.576041    1.640721    1.790201
    4.000000    2.322068    2.240369    1.982498
    4.100000    2.755270    2.654714    2.443316
    4.200000    2.708543    2.466117    2.691414
    4.300000    2.386529    2.325281    2.357568
    4.400000    2.013936    2.186791    2.083745
    4.500000    1.906118    2.017405    1.890860
    4.600000    2.016012    1.907735    1.785191
    4.700000    2.302227    2.058014    1.873225
    4.800000    2.439859    2.237394    1.975766
    4.900000    2.187467    2.157806    1.772992
    5.000000    1.848066    2.040440    1.523849
    5.100000    1.607827    1.798423    1.397787
    5.200000    1.368262    1.690446    1.364762
    5.300000    1.233195    1.792532    1.462326
    5.400000    1.296496    1.773175    1.672266
    5.500000    1.475328    1.696045    1.829713
    5.600000    1.669656    1.663731    2.000979
    5.700000    1.805611    1.672558    2.346513
    5.800000    1.775703    1.588889    2.377775
    5.900000    1.679956    1.495557    2.005199
    6.000000    1.534796    1.383368    1.645014
    6.100000    1.452536    1.328839    1.342880
    6.200000    1.387370    1.287305    1.316549
    6.300000    1.337404    1.252009    1.262605
    6.400000    1.576926    1.460070    1.530379
    6.500000    1.946494    1.838249    1.708994
    6.600000    2.187904    1.997932    1.701236
    6.700000    2.770683    2.693864    2.222900
    6.800000    3.137934    3.432946    2.541650
    6.900000    2.535730    2.800381    2.023815
    7.000000    1.275612    1.321078    1.234136
```

### At 300 K, pattern 1, forward

The least gap on the mesh is 2.8017 eV. VASP printed these diagonal components:

```
  frequency dependent IMAGINARY DIELECTRIC FUNCTION (independent particle, no local field effects) density-density
     E(ev)      X         Y         Z
    2.000000    0.000000    0.000000    0.000000
    2.100000    0.000000    0.000000    0.000000
    2.200000    0.000000    0.000000    0.000000
    2.300000    0.000000    0.000000    0.000000
    2.400000    0.000000    0.000000    0.000000
    2.500000    0.000000    0.000000    0.000000
    2.600000    0.000015    0.000058    0.000010
    2.700000    0.000631    0.001651    0.000715
    2.800000    0.013361    0.019714    0.016760
    2.900000    0.161582    0.148182    0.152272
    3.000000    0.748309    0.418980    0.699344
    3.100000    1.129776    0.754654    1.553208
    3.200000    1.291265    1.215224    2.606417
    3.300000    1.339681    1.574479    2.511035
    3.400000    1.144697    1.614078    1.615947
    3.500000    1.242538    1.443039    1.592017
    3.600000    1.753621    1.410135    1.688723
    3.700000    2.144096    1.697507    1.653544
    3.800000    2.224727    2.183699    1.745243
    3.900000    2.373784    2.539138    2.136076
    4.000000    2.576068    2.347668    2.555230
    4.100000    2.407831    2.268517    2.420354
    4.200000    2.461554    2.193249    2.064746
    4.300000    2.452458    2.040204    1.881889
    4.400000    2.022511    1.950219    1.722351
    4.500000    1.893274    2.082431    1.493421
    4.600000    2.001751    2.312608    1.488892
    4.700000    2.095962    2.414311    1.608984
    4.800000    2.197318    2.248139    1.694948
    4.900000    2.236756    2.138939    1.866871
    5.000000    2.004204    2.162699    1.777590
    5.100000    1.828261    2.095034    1.465648
    5.200000    1.681769    1.950256    1.340603
    5.300000    1.562071    1.818126    1.480582
    5.400000    1.501638    1.811547    1.732072
    5.500000    1.495061    1.882414    2.052894
    5.600000    1.588315    1.946631    2.228829
    5.700000    1.578588    1.787090    1.915529
    5.800000    1.440634    1.553245    1.747015
    5.900000    1.438600    1.504664    1.719074
    6.000000    1.490837    1.493793    1.725395
    6.100000    1.522629    1.460292    1.791097
    6.200000    1.538870    1.555013    1.938472
    6.300000    1.604114    1.652768    1.953498
    6.400000    1.649448    1.482494    1.600740
    6.500000    1.802891    1.344596    1.528969
    6.600000    1.985071    1.684645    1.640950
    6.700000    2.091492    1.989293    1.448847
    6.800000    2.131878    2.033159    1.303261
    6.900000    1.828395    1.931512    1.241676
    7.000000    1.838340    1.961006    1.202052
```

### At 300 K, pattern 1, reversed

The least gap on the mesh is 2.5914 eV. VASP printed these diagonal components:

```
  frequency dependent IMAGINARY DIELECTRIC FUNCTION (independent particle, no local field effects) density-density
     E(ev)      X         Y         Z
    2.000000    0.000000    0.000000    0.000000
    2.100000    0.000000    0.000000    0.000000
    2.200000    0.000000    0.000000    0.000000
    2.300000    0.000000    0.000001    0.000001
    2.400000    0.000044    0.000202    0.000199
    2.500000    0.002139    0.004280    0.003904
    2.600000    0.024110    0.021290    0.015905
    2.700000    0.106843    0.102061    0.066246
    2.800000    0.369002    0.372875    0.405102
    2.900000    0.717766    0.626709    1.087727
    3.000000    1.325323    0.825685    1.407865
    3.100000    2.002446    1.116276    1.947022
    3.200000    1.747941    1.295309    2.150232
    3.300000    1.898962    1.455628    1.719259
    3.400000    1.646707    1.440157    1.813839
    3.500000    1.740936    1.426502    1.850496
    3.600000    2.008984    1.701716    1.787739
    3.700000    1.863609    1.931820    1.838323
    3.800000    1.788354    2.287854    2.227515
    3.900000    1.758385    2.481439    2.432789
    4.000000    1.817957    2.261382    2.295230
    4.100000    2.053894    1.966106    2.138590
    4.200000    1.967500    1.961240    2.082388
    4.300000    1.745837    1.873694    2.069824
    4.400000    1.552512    1.810406    2.161282
    4.500000    1.566036    1.997865    2.194889
    4.600000    1.758769    2.134169    2.235169
    4.700000    1.879324    2.072780    2.162258
    4.800000    1.916385    2.074994    1.984356
    4.900000    1.811442    2.074285    1.958290
    5.000000    1.687387    1.954099    2.089752
    5.100000    1.660866    1.949523    2.269159
    5.200000    1.706023    1.853284    2.198503
    5.300000    1.704234    1.614840    2.190403
    5.400000    1.659662    1.456811    2.135848
    5.500000    1.729184    1.408236    1.947228
    5.600000    1.720909    1.431455    1.725448
    5.700000    1.540394    1.462306    1.566441
    5.800000    1.464486    1.455395    1.492018
    5.900000    1.422139    1.353534    1.390232
    6.000000    1.496657    1.280501    1.330970
    6.100000    1.836625    1.530471    1.397363
    6.200000    2.188666    1.752185    1.466011
    6.300000    2.146084    1.827133    1.498351
    6.400000    1.780848    2.035625    1.431038
    6.500000    1.566155    1.956505    1.377940
    6.600000    1.460029    1.918453    1.400852
    6.700000    1.441471    1.891251    1.631618
    6.800000    1.275590    1.465830    1.955952
    6.900000    1.159928    1.138273    2.003412
    7.000000    1.204842    0.971953    1.539790
```

### At 300 K, pattern 2, forward

The least gap on the mesh is 2.6131 eV. VASP printed these diagonal components:

```
  frequency dependent IMAGINARY DIELECTRIC FUNCTION (independent particle, no local field effects) density-density
     E(ev)      X         Y         Z
    2.000000    0.000000    0.000000    0.000000
    2.100000    0.000000    0.000000    0.000000
    2.200000    0.000000    0.000000    0.000000
    2.300000    0.000000    0.000002    0.000004
    2.400000    0.000092    0.000587    0.001194
    2.500000    0.004583    0.021373    0.049344
    2.600000    0.048663    0.144197    0.354439
    2.700000    0.146376    0.274241    0.600128
    2.800000    0.196373    0.346919    0.714276
    2.900000    0.231040    0.539359    1.291648
    3.000000    0.450534    0.643959    1.337795
    3.100000    0.767756    0.760003    1.396283
    3.200000    1.128768    1.098030    1.729074
    3.300000    1.705598    1.219360    1.783574
    3.400000    1.741413    1.387333    2.200891
    3.500000    1.760257    1.585132    2.282213
    3.600000    1.798347    1.593759    1.696442
    3.700000    1.864947    1.748748    1.532439
    3.800000    1.858526    1.927940    1.559411
    3.900000    1.774168    2.073484    1.829336
    4.000000    1.955114    1.997806    2.210248
    4.100000    2.189687    1.997540    2.077775
    4.200000    2.195092    2.104256    1.866269
    4.300000    2.403608    2.205922    2.036898
    4.400000    2.430222    2.194674    1.895400
    4.500000    2.316453    2.329568    1.824057
    4.600000    2.275620    2.578897    1.953280
    4.700000    2.404917    2.615975    2.033618
    4.800000    2.492000    2.580974    2.129538
    4.900000    2.092292    2.561677    2.082144
    5.000000    1.702387    2.242584    2.013547
    5.100000    1.483027    1.950272    1.831930
    5.200000    1.416362    1.813557    1.681360
    5.300000    1.414648    1.772898    1.554746
    5.400000    1.550244    1.762777    1.517830
    5.500000    1.787944    1.774819    1.584137
    5.600000    1.810402    1.771803    1.662555
    5.700000    1.845027    1.802391    1.916796
    5.800000    1.768901    1.719380    2.039217
    5.900000    1.664349    1.604684    1.951414
    6.000000    1.587337    1.472089    1.914071
    6.100000    1.630660    1.293649    1.629060
    6.200000    1.669510    1.217851    1.316293
    6.300000    1.614682    1.326090    1.390993
    6.400000    1.733197    1.619303    1.601616
    6.500000    2.044358    1.873736    1.699389
    6.600000    1.937396    1.978394    1.691510
    6.700000    1.580053    1.690256    1.512256
    6.800000    1.613573    1.576068    1.667319
    6.900000    1.320817    1.409678    1.538919
    7.000000    1.140563    1.437740    1.086533
```

### At 300 K, pattern 2, reversed

The least gap on the mesh is 2.6762 eV. VASP printed these diagonal components:

```
  frequency dependent IMAGINARY DIELECTRIC FUNCTION (independent particle, no local field effects) density-density
     E(ev)      X         Y         Z
    2.000000    0.000000    0.000000    0.000000
    2.100000    0.000000    0.000000    0.000000
    2.200000    0.000000    0.000000    0.000000
    2.300000    0.000000    0.000000    0.000000
    2.400000    0.000001    0.000001    0.000001
    2.500000    0.000131    0.000118    0.000081
    2.600000    0.002822    0.002483    0.002398
    2.700000    0.015099    0.014132    0.015636
    2.800000    0.095941    0.046639    0.047174
    2.900000    0.418774    0.173220    0.194129
    3.000000    0.889383    0.456652    0.580282
    3.100000    1.408690    0.842524    0.973562
    3.200000    1.509809    1.236496    1.420735
    3.300000    1.295676    1.450821    2.163867
    3.400000    1.212597    1.444180    2.561372
    3.500000    1.320964    1.463017    2.009465
    3.600000    1.615106    1.718653    1.817987
    3.700000    2.003677    1.986140    2.075116
    3.800000    2.262902    1.997730    2.076894
    3.900000    2.229392    2.128369    2.340412
    4.000000    2.363665    2.431136    2.668549
    4.100000    2.260168    2.508017    2.805975
    4.200000    2.004586    2.279006    2.847973
    4.300000    1.953091    2.043428    2.300035
    4.400000    2.006236    1.882226    1.868130
    4.500000    2.007548    1.767153    1.786852
    4.600000    1.929937    1.791051    1.869541
    4.700000    1.916703    1.876835    2.016297
    4.800000    2.008480    1.814291    1.892965
    4.900000    1.986142    1.833173    1.733619
    5.000000    1.944081    1.861455    1.642220
    5.100000    1.927796    1.755145    1.642763
    5.200000    1.869546    1.755254    1.672327
    5.300000    1.708057    1.895030    1.690331
    5.400000    1.671145    1.863479    1.860214
    5.500000    1.566050    1.649405    1.919477
    5.600000    1.526840    1.497025    2.040636
    5.700000    1.521002    1.329335    1.988552
    5.800000    1.413168    1.220120    1.949535
    5.900000    1.294901    1.271583    1.808509
    6.000000    1.317270    1.417253    1.615093
    6.100000    1.481888    1.498525    1.468584
    6.200000    1.579119    1.401920    1.401653
    6.300000    1.517162    1.458377    1.464928
    6.400000    1.606024    1.666639    1.600980
    6.500000    1.884928    1.987850    1.771407
    6.600000    1.968790    1.923187    1.798278
    6.700000    2.258921    1.703775    1.731182
    6.800000    2.518963    1.706692    1.473802
    6.900000    1.957276    1.585382    1.106767
    7.000000    1.462187    1.419867    0.972947
```

### The onset and the weight

VASP's data file has the same curves more finely. Averaged over the three directions, over steps of 0.02 eV, and over each pair of arrangements, they are:

```
E (eV), at rest, pattern 1, pattern 2
2.38 0.0000 0.0000 0.0001
2.40 0.0000 0.0001 0.0003
2.42 0.0000 0.0002 0.0008
2.44 0.0000 0.0003 0.0018
2.46 0.0000 0.0006 0.0037
2.48 0.0000 0.0011 0.0071
2.50 0.0000 0.0017 0.0128
2.52 0.0000 0.0027 0.0216
2.54 0.0000 0.0040 0.0341
2.56 0.0000 0.0056 0.0505
2.58 0.0000 0.0077 0.0704
2.60 0.0000 0.0103 0.0925
2.62 0.0000 0.0136 0.1151
2.64 0.0000 0.0182 0.1363
2.66 0.0000 0.0245 0.1541
2.68 0.0000 0.0336 0.1678
2.70 0.0000 0.0467 0.1774
2.72 0.0000 0.0647 0.1845
2.74 0.0000 0.0888 0.1916
2.76 0.0000 0.1194 0.2015
2.78 0.0000 0.1565 0.2175
2.80 0.0001 0.1998 0.2418
2.82 0.0001 0.2484 0.2756
2.84 0.0004 0.3013 0.3182
2.86 0.0008 0.3580 0.3676
2.88 0.0015 0.4183 0.4208
2.90 0.0030 0.4827 0.4746
2.92 0.0053 0.5524 0.5268
2.94 0.0089 0.6287 0.5769
2.96 0.0142 0.7128 0.6257
2.98 0.0215 0.8050 0.6750
3.00 0.0309 0.9046 0.7266
3.02 0.0425 1.0097 0.7814
3.04 0.0559 1.1171 0.8392
3.06 0.0710 1.2233 0.8995
3.08 0.0875 1.3242 0.9614
3.10 0.1054 1.4166 1.0249
3.12 0.1251 1.4982 1.0897
3.14 0.1484 1.5684 1.1559
3.16 0.1780 1.6277 1.2227
3.18 0.2182 1.6770 1.2891
3.20 0.2743 1.7171 1.3536
3.22 0.3519 1.7481 1.4144
3.24 0.4553 1.7685 1.4702
3.26 0.5870 1.7763 1.5201
3.28 0.7466 1.7699 1.5641
3.30 0.9311 1.7490 1.6029
3.32 1.1350 1.7154 1.6380
3.34 1.3510 1.6729 1.6707
3.36 1.5702 1.6269 1.7021
3.38 1.7814 1.5830 1.7318
3.40 1.9724 1.5466 1.7575
3.42 2.1307 1.5214 1.7761
3.44 2.2460 1.5095 1.7839
3.46 2.3128 1.5112 1.7789
3.48 2.3313 1.5254 1.7618
3.50 2.3080 1.5497 1.7368
3.52 2.2533 1.5813 1.7104
3.54 2.1794 1.6171 1.6901
3.56 2.0968 1.6544 1.6816
3.58 2.0135 1.6910 1.6877
3.60 1.9337 1.7249 1.7074
3.62 1.8586 1.7552 1.7372
3.64 1.7880 1.7817 1.7722
3.66 1.7214 1.8055 1.8077
3.68 1.6596 1.8290 1.8403
3.70 1.6045 1.8552 1.8682
3.72 1.5592 1.8869 1.8909
3.74 1.5264 1.9258 1.9090
3.76 1.5075 1.9717 1.9236
3.78 1.5019 2.0229 1.9359
3.80 1.5076 2.0762 1.9473
3.82 1.5223 2.1285 1.9598
3.84 1.5444 2.1771 1.9757
3.86 1.5745 2.2203 1.9972
3.88 1.6152 2.2570 2.0262
3.90 1.6701 2.2865 2.0629
3.92 1.7423 2.3081 2.1060
3.94 1.8330 2.3212 2.1523
3.96 1.9401 2.3253 2.1976
3.98 2.0587 2.3208 2.2380
4.00 2.1814 2.3086 2.2705
4.02 2.3001 2.2908 2.2939
4.04 2.4073 2.2699 2.3081
4.06 2.4973 2.2484 2.3141
4.08 2.5673 2.2280 2.3131
4.10 2.6166 2.2093 2.3062
4.12 2.6466 2.1922 2.2941
4.14 2.6599 2.1758 2.2776
4.16 2.6589 2.1590 2.2580
4.18 2.6457 2.1410 2.2368
4.20 2.6213 2.1217 2.2164
4.22 2.5861 2.1012 2.1987
4.24 2.5403 2.0799 2.1850
4.26 2.4849 2.0580 2.1749
4.28 2.4224 2.0351 2.1666
4.30 2.3565 2.0105 2.1569
4.32 2.2916 1.9837 2.1428
4.34 2.2315 1.9547 2.1231
4.36 2.1788 1.9247 2.0985
4.38 2.1337 1.8956 2.0717
4.40 2.0951 1.8703 2.0464
4.42 2.0605 1.8518 2.0258
4.44 2.0280 1.8423 2.0115
4.46 1.9964 1.8430 2.0038
4.48 1.9660 1.8534 2.0022
4.50 1.9384 1.8716 2.0055
4.52 1.9156 1.8949 2.0128
4.54 1.8996 1.9202 2.0234
4.56 1.8918 1.9452 2.0363
4.58 1.8930 1.9682 2.0510
4.60 1.9036 1.9884 2.0664
4.62 1.9235 2.0056 2.0821
4.64 1.9523 2.0196 2.0979
4.66 1.9890 2.0300 2.1137
4.68 2.0318 2.0364 2.1293
4.70 2.0778 2.0387 2.1439
4.72 2.1233 2.0372 2.1561
4.74 2.1639 2.0330 2.1642
4.76 2.1953 2.0277 2.1667
4.78 2.2137 2.0228 2.1628
4.80 2.2167 2.0195 2.1527
4.82 2.2036 2.0183 2.1373
4.84 2.1760 2.0186 2.1179
4.86 2.1369 2.0192 2.0959
4.88 2.0900 2.0182 2.0725
4.90 2.0394 2.0142 2.0481
4.92 1.9882 2.0061 2.0226
4.94 1.9386 1.9941 1.9953
4.96 1.8915 1.9791 1.9659
4.98 1.8468 1.9625 1.9342
5.00 1.8042 1.9460 1.9010
5.02 1.7628 1.9307 1.8677
5.04 1.7219 1.9168 1.8362
5.06 1.6812 1.9040 1.8081
5.08 1.6408 1.8914 1.7845
5.10 1.6015 1.8780 1.7654
5.12 1.5648 1.8628 1.7500
5.14 1.5325 1.8457 1.7370
5.16 1.5061 1.8269 1.7250
5.18 1.4868 1.8075 1.7132
5.20 1.4749 1.7885 1.7014
5.22 1.4699 1.7712 1.6903
5.24 1.4707 1.7564 1.6810
5.26 1.4761 1.7445 1.6746
5.28 1.4848 1.7353 1.6718
5.30 1.4962 1.7285 1.6728
5.32 1.5097 1.7234 1.6770
5.34 1.5253 1.7197 1.6833
5.36 1.5426 1.7172 1.6906
5.38 1.5613 1.7160 1.6978
5.40 1.5807 1.7164 1.7042
5.42 1.5998 1.7188 1.7092
5.44 1.6182 1.7237 1.7126
5.46 1.6353 1.7311 1.7143
5.48 1.6514 1.7410 1.7145
5.50 1.6670 1.7525 1.7136
5.52 1.6833 1.7643 1.7125
5.54 1.7015 1.7744 1.7118
5.56 1.7228 1.7806 1.7123
5.58 1.7484 1.7806 1.7145
5.60 1.7784 1.7731 1.7183
5.62 1.8122 1.7575 1.7232
5.64 1.8482 1.7346 1.7282
5.66 1.8839 1.7061 1.7323
5.68 1.9158 1.6743 1.7344
5.70 1.9410 1.6418 1.7337
5.72 1.9568 1.6109 1.7298
5.74 1.9616 1.5833 1.7229
5.76 1.9553 1.5599 1.7129
5.78 1.9388 1.5409 1.7001
5.80 1.9137 1.5256 1.6849
5.82 1.8822 1.5131 1.6679
5.84 1.8462 1.5020 1.6498
5.86 1.8076 1.4915 1.6316
5.88 1.7676 1.4812 1.6145
5.90 1.7269 1.4715 1.5994
5.92 1.6859 1.4634 1.5868
5.94 1.6447 1.4582 1.5766
5.96 1.6032 1.4571 1.5683
5.98 1.5618 1.4609 1.5610
6.00 1.5212 1.4700 1.5538
6.02 1.4824 1.4847 1.5459
6.04 1.4471 1.5047 1.5368
6.06 1.4169 1.5296 1.5262
6.08 1.3928 1.5584 1.5140
6.10 1.3751 1.5898 1.5003
6.12 1.3632 1.6224 1.4855
6.14 1.3550 1.6546 1.4702
6.16 1.3483 1.6855 1.4553
6.18 1.3405 1.7141 1.4418
6.20 1.3302 1.7396 1.4313
6.22 1.3171 1.7611 1.4252
6.24 1.3025 1.7771 1.4246
6.26 1.2896 1.7861 1.4304
6.28 1.2823 1.7872 1.4431
6.30 1.2849 1.7798 1.4624
6.32 1.3012 1.7648 1.4878
6.34 1.3337 1.7434 1.5185
6.36 1.3831 1.7180 1.5541
6.38 1.4476 1.6906 1.5941
6.40 1.5227 1.6635 1.6382
6.42 1.6022 1.6388 1.6859
6.44 1.6784 1.6183 1.7362
6.46 1.7446 1.6037 1.7869
6.48 1.7957 1.5963 1.8348
6.50 1.8304 1.5967 1.8763
6.52 1.8515 1.6046 1.9071
6.54 1.8658 1.6189 1.9239
6.56 1.8828 1.6379 1.9247
6.58 1.9128 1.6595 1.9099
6.60 1.9640 1.6816 1.8824
6.62 2.0416 1.7023 1.8473
6.64 2.1458 1.7203 1.8109
6.66 2.2726 1.7344 1.7793
6.68 2.4146 1.7440 1.7572
6.70 2.5622 1.7487 1.7468
6.72 2.7050 1.7483 1.7471
6.74 2.8326 1.7426 1.7545
6.76 2.9357 1.7316 1.7633
6.78 3.0054 1.7152 1.7667
6.80 3.0346 1.6940 1.7584
6.82 3.0172 1.6686 1.7336
6.84 2.9493 1.6400 1.6909
6.86 2.8298 1.6098 1.6319
6.88 2.6614 1.5796 1.5615
6.90 2.4514 1.5507 1.4867
6.92 2.2121 1.5246 1.4149
6.94 1.9591 1.5020 1.3527
6.96 1.7096 1.4830 1.3044
6.98 1.4791 1.4671 1.2718
```

Each is summed from zero, a row standing for 0.01 eV on either side, and the table gives the photon energy by which the area reaches each value. Areas are used since the mesh leaves spikes in the curve itself.

| Area under ε₂ from zero (eV) | Reached at rest by (eV) | At 300 K, pattern 1 (eV) | At 300 K, pattern 2 (eV) | Shift (meV) |
| --- | --- | --- | --- | --- |
| 0.01 | 3.118 | 2.777 | 2.643 | −408 ± 67 |
| 0.03 | 3.216 | 2.858 | 2.758 | −408 ± 50 |
| 0.1 | 3.319 | 2.982 | 2.948 | −354 ± 17 |
| 0.3 | 3.435 | 3.145 | 3.169 | −278 ± 12 |
| 1 | 3.806 | 3.572 | 3.597 | −222 ± 12 |
| 3 | 4.744 | 4.552 | 4.560 | −188 ± 4 |

The area in each window, in eV, shows how the motion changes the absorption there.

| Window (eV) | At rest | At 300 K |
| --- | --- | --- |
| 2.0 to 2.5 | 0.0000 | 0.0002 ± 0.0002 |
| 2.5 to 3.0 | 0.0014 | 0.1244 ± 0.0093 |
| 3.0 to 3.5 | 0.4476 | 0.7345 ± 0.0341 |
| 3.5 to 4.0 | 0.8891 | 0.9728 ± 0.0162 |
| 4.0 to 4.5 | 1.1811 | 1.0579 ± 0.0293 |
| 4.5 to 5.0 | 1.0115 | 1.0183 ± 0.0198 |
| 5.0 to 5.5 | 0.7866 | 0.8793 ± 0.0155 |
| 5.5 to 6.0 | 0.8976 | 0.8198 ± 0.0174 |
| 6.0 to 6.5 | 0.7163 | 0.8019 ± 0.0290 |
| 6.5 to 7.0 | 1.1374 | 0.8060 ± 0.0146 |

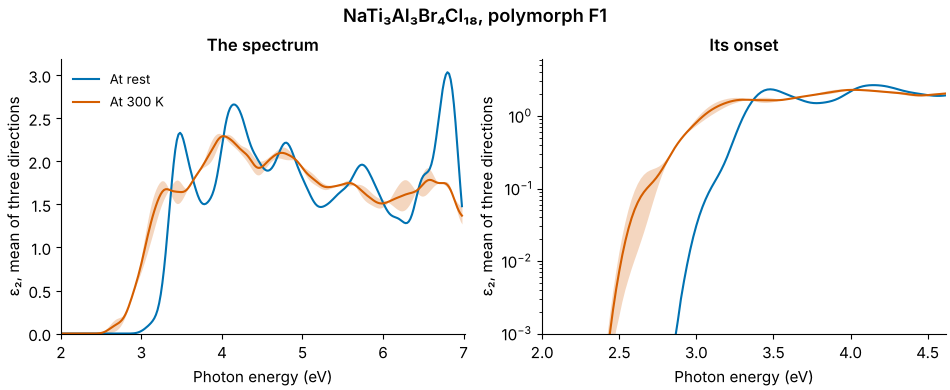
The imaginary part of the permittivity in a supercell of 58 atoms, at rest and displaced as at 300 K, on a linear and a logarithmic scale. The shading spans the two pairs of arrangements. Both curves have the same Gaussian smearing of 0.1 eV.

### Limits

The mesh's least gap at rest is 3.01 eV, against 3.00 eV at the wave vectors where the gap's shift is followed. A mesh this coarse can leave false peaks in either curve, and no finer one was tried.

The smallest areas can follow the smearing's tail and each arrangement's outermost levels, whose least gaps on the mesh are 2.80, 2.59, 2.61 and 2.68 eV. Those depend on the supercell's size, so these shifts aren't the gap's.

Electrons and holes don't interact, the gap is that of r²SCAN+rVV10, and spin–orbit coupling, thermal expansion and polar waves longer than the supercell are left out.

The bars are half the difference between two pairs of arrangements, and at least one in the last digit. They cover sampling alone, and two pairs can agree by chance.

The displacements are those of PET-MAD's harmonic phonons, and DFT's restoring work on them is 1.25 times the harmonic one.

### Wall time and hardware

VASP, r²SCAN+rVV10, self-consistent density and optical spectrum of a supercell of 58 atoms: 7 min of wall time in one run, on 60 virtual x86-64 CPUs of shared hosts, with one rank on each or on every other one
VASP, r²SCAN+rVV10, self-consistent density and optical spectrum of a supercell of 58 atoms: a median of 14 min of wall time each (13 to 22 over 4 runs, to the nearest minute), on 16 virtual x86-64 CPUs of shared hosts
